# X-ray absorption at the K edges: MgGa2Ge20, polymorph F1

MgGa2Ge20 is treated as an alloy, with no charges.

At a K edge an X-ray lifts a 1s electron into the empty states that have p character at the same atom. The edge's place follows the atom's charge, and its shape the neighbours' arrangement, so it is a fingerprint of the site that needs no long-range order. An electron-loss spectrum at small angles has the same shape.

The hole pulls those states down, so it is put in. For each absorbing site a supercell is converged in r²SCAN at a cutoff of 450 eV, with the atoms held and one electron taken from that atom's 1s shell. With that density held, many more bands are found on a mesh at least as fine, and VASP sums the dipole transitions into the imaginary permittivity ε₂. It prints that multiplied by the factor CH_AMPLIFICATION, and the cross-section is σ = ωε₂V/c, with V the supercell's volume.

A transition's energy is the cost of making the hole, plus the empty level's own energy, which in a metal is counted from the Fermi level. That holds a constant of the absorber's PAW file, so only differences between crystals have meaning. The absorbing atom can have a fuller PAW file than the others, with its hole or without, so one supercell's energy and count of electrons can differ from one absorbing element to the next. The holes are made on sites that are picked to differ in the ground state's core levels and in neighbours, and each stands for the sites that are most like it in both. Quadrupole transitions, spin–orbit coupling, vibrations, multiplets and the hole's lifetime are left out.

Ordering of polymorph F1: F1-1, R3m, 23 atoms, standing for orderings with 98% of the polymorph's weight at 300 K. Taken as metals: MgGa2Ge20, Ga.

For reference, Ge, Ga and Mg2Ge are relaxed in the same way and put through the same calculation. They made up the lowest mixture of competing phases at 0 K in the learned potential of the structure search. DFT may favour another mixture, so a sample that split could hold other phases, with other spectra.

## MgGa2Ge20, polymorph F1, ordering F1-1

Within 0.02 Å its space group is R3m, and its cell of 23 atoms has these vectors in Å, which fix x, y and z: a₁ = (-2.0269, 3.5107, 0.0000); a₂ = (2.0269, 3.5107, 0.0000); a₃ = (2.0269, -1.1702, -36.4030). Each atom's number in VASP's tables for this cell (a supercell has its own), its site and its fractional coordinates are:

```
  1 Mg1   0.81281 0.09359 0.71922
  2 Ga1   0.10496 0.44752 0.65744
  3 Ga2   0.18733 0.40634 0.78099
  4 Ge1   0.36690 0.31655 0.05035
  5 Ge2   0.48715 0.25643 0.23072
  6 Ge3   0.92541 0.53730 0.38811
  7 Ge4   0.66672 0.16664 0.50008
  8 Ge5   0.45402 0.77299 0.68103
  9 Ge6   0.23232 0.38384 0.84847
 10 Ge7   0.50493 0.74753 0.75740
 11 Ge8   0.05999 0.47001 0.58998
 12 Ge9   0.31864 0.84068 0.47796
 13 Ge10  0.71183 0.14408 0.56775
 14 Ge11  0.95893 0.02053 0.93840
 15 Ge12  0.91381 0.04310 0.87071
 16 Ge13  0.68550 0.65725 0.02825
 17 Ge14  0.53222 0.23389 0.29834
 18 Ge15  0.64035 0.67982 0.96053
 19 Ge16  0.13900 0.93050 0.20849
 20 Ge17  0.09348 0.95326 0.14023
 21 Ge18  0.41199 0.29400 0.11799
 22 Ge19  0.27349 0.86326 0.41023
 23 Ge20  0.88029 0.55985 0.32043
```

| Site | Atoms in the cell | Neighbours (within 1.2 times either atom's nearest, as they are or scaled by covalent radii, with no atom but hydrogen between; a cation among anions lists only those) |
| --- | --- | --- |
| Mg1 | 1 | 6 Ge at 2.72 Å; 6 Ga at 3.25 Å |
| Ga1 | 1 | 4 Ge at 2.46–2.49 Å; 3 Mg at 3.25 Å |
| Ga2 | 1 | 4 Ge at 2.46–2.49 Å; 3 Mg at 3.25 Å |
| Ge1 | 1 | 4 Ge at 2.46–2.47 Å |
| Ge2 | 1 | 4 Ge at 2.46–2.48 Å |
| Ge3 | 1 | 4 Ge at 2.46–2.48 Å |
| Ge4 | 1 | 4 Ge at 2.46–2.48 Å |
| Ge5 | 1 | 3 Ga at 2.49 Å; 3 Mg at 2.72 Å; 1 Ge at 2.78 Å |
| Ge6 | 1 | 1 Ga at 2.46 Å; 3 Ge at 2.48 Å |
| Ge7 | 1 | 3 Ga at 2.49 Å; 3 Mg at 2.72 Å; 1 Ge at 2.78 Å |
| Ge8 | 1 | 1 Ga at 2.46 Å; 3 Ge at 2.48 Å |
| Ge9 | 1 | 4 Ge at 2.47–2.48 Å |
| Ge10 | 1 | 4 Ge at 2.46–2.48 Å |
| Ge11 | 1 | 4 Ge at 2.46–2.48 Å |
| Ge12 | 1 | 4 Ge at 2.46–2.48 Å |
| Ge13 | 1 | 4 Ge at 2.47–2.47 Å |
| Ge14 | 1 | 4 Ge at 2.46–2.47 Å |
| Ge15 | 1 | 4 Ge at 2.47–2.48 Å |
| Ge16 | 1 | 4 Ge at 2.48–2.49 Å |
| Ge17 | 1 | 4 Ge at 2.48–2.49 Å |
| Ge18 | 1 | 4 Ge at 2.46–2.48 Å |
| Ge19 | 1 | 4 Ge at 2.47–2.48 Å |
| Ge20 | 1 | 4 Ge at 2.46–2.47 Å |

Its holes are made in a supercell of 92 atoms, in which a hole's images lie at least 8.1 Å away. It has no gap, so the electron stays in the cell, at the Fermi level.

A hole in Mg1's 1s shell, on a 5×5×1 mesh. The settings with the hole are below, and then the last cycles without it and with it.

```
ENCUT = 450
LREAL = Auto
NBANDS = 222
ISMEAR = 0
SIGMA = 0.1
NELECT = 361.0
METAGGA = R2SCAN
ICORELEVEL = 2
CLNT = 1
CLN = 1
CLL = 0
CLZ = 1

       N       E                     dE             d eps       ncg     rms          rms(c)
DAV:  49    -0.123224393797E+04    0.69610E-03   -0.23549E-03  4845   0.808E-02    0.374E-01
DAV:  50    -0.123224394081E+04   -0.28420E-05   -0.70657E-04  4770   0.491E-02
   1 F= -.12322439E+04 E0= -.12322271E+04  d E =-.336819E-01
the core state eigenenergies are
   1-  1s  -1275.0784

       N       E                     dE             d eps       ncg     rms          rms(c)
DAV:  25    -0.156181667765E+04   -0.18433E-03   -0.25359E-03  4935   0.761E-02    0.184E-01
DAV:  26    -0.156181669541E+04   -0.17753E-04   -0.66681E-05  3090   0.176E-02
   1 F= -.15618167E+04 E0= -.15618052E+04  d E =-.230020E-01
```

The transitions use 1380 bands on a 6×6×1 mesh, and are amplified 60000 times. These are VASP's rows round the strongest, with the energy in eV on its own scale and ε₂ along xx, yy and zz, cut of the off-diagonal columns, which aren't used:

```
   1277.207745107612      0.168890699521      0.203878659030      0.166957505274
   1277.239915238988      0.250743250017      0.234770516390      0.160308439717
   1277.272085370365      0.209186625281      0.166073645596      0.188126268078
   1277.304255501741      0.129414539942      0.099115142485      0.186930552424
   1277.336425633117      0.130750210156      0.120410189975      0.208301834240
   1277.368595764493      0.189210056729      0.196076008940      0.239908482487
   1277.400765895869      0.222157429690      0.236121173479      0.230941803649
   1277.432936027245      0.193056760836      0.204022200561      0.237340836389
   1277.465106158621      0.147645790271      0.151793597372      0.202090874413
   1277.497276289997      0.091784524316      0.090904058790      0.130241061778
   1277.529446421373      0.047536642461      0.044064623037      0.116550152824
   1277.561616552749      0.042539272850      0.035872330096      0.134775085068
   1277.593786684126      0.077830070390      0.065487828471      0.128102262103
```

In the strongest row the mean of xx, yy and zz is 0.23, so before any further broadening σ = 1277.4 eV × (0.23/60000) × 2072 Å³/(ħc = 1973.3 eV Å) = 0.514 Mb, as 1 Å² is 100 Mb. The table's scale differs from the bands' by a constant, and on theirs that row is at 4.76 eV.

With the PAW file's arbitrary constant, the hole changes the energy by (-1561.805) − (-1232.227) = -329.578 eV, and the lowest empty level is at 3.468 eV, with the Fermi level at 3.470. So on the scale with that constant, which isn't the photon's energy, the transitions begin at -329.580 eV. This site stands for Mg1.

A hole in Ga1's 1s shell, on a 5×5×1 mesh. The settings with the hole are below, and then the last cycles without it and with it.

```
ENCUT = 450
LREAL = Auto
NBANDS = 223
ISMEAR = 0
SIGMA = 0.1
NELECT = 363.0
METAGGA = R2SCAN
ICORELEVEL = 2
CLNT = 2
CLN = 1
CLL = 0
CLZ = 1

       N       E                     dE             d eps       ncg     rms          rms(c)
DAV:  21    -0.121811799627E+04    0.49487E-03   -0.14229E-03  4920   0.690E-02    0.170E-01
DAV:  22    -0.121811793867E+04    0.57601E-04   -0.37837E-04  3750   0.323E-02
   1 F= -.12181179E+04 E0= -.12181018E+04  d E =-.322931E-01
the core state eigenenergies are
   5-  1s -10288.1506  2s  -1276.7011  2p  -1114.4989  3s   -149.7205  3p    -99.6619

       N       E                     dE             d eps       ncg     rms          rms(c)
DAV:  11    -0.135020262214E+04    0.15276E-04   -0.34120E-03  5235   0.125E-01    0.759E-02
DAV:  12    -0.135020265421E+04   -0.32074E-04   -0.49017E-04  4245   0.360E-02
   1 F= -.13502027E+04 E0= -.13501913E+04  d E =-.226751E-01
```

The transitions use 1380 bands on a 6×6×1 mesh, and are amplified 4e+06 times. These are VASP's rows round the strongest, with the energy in eV on its own scale and ε₂ along xx, yy and zz, cut of the off-diagonal columns, which aren't used:

```
  10235.466139074868      0.269329184157      0.241524843988      0.082601409121
  10235.490522101843      0.238070627387      0.239395394868      0.087336278847
  10235.514905128819      0.225739102735      0.242654117629      0.092276891555
  10235.539288155795      0.256870679098      0.275307981694      0.100857194091
  10235.563671182768      0.312027973281      0.342002772124      0.127531430528
  10235.588054209744      0.362691668579      0.404297665091      0.175024289140
  10235.612437236719      0.361734659192      0.392463362474      0.210141207112
  10235.636820263695      0.287986875445      0.297982256101      0.198878453367
  10235.661203290671      0.191801520060      0.187528339115      0.153438167929
  10235.685586317646      0.127253432123      0.115326845133      0.111711310661
  10235.709969344620      0.100429752325      0.089892800230      0.093534933777
  10235.734352371595      0.095164586641      0.092048873770      0.092198384424
  10235.758735398571      0.099652801428      0.102097059976      0.092370364412
```

In the strongest row the mean of xx, yy and zz is 0.321, so before any further broadening σ = 10235.6 eV × (0.321/4e+06) × 2072 Å³/(ħc = 1973.3 eV Å) = 0.0864 Mb, as 1 Å² is 100 Mb. The table's scale differs from the bands' by a constant, and on theirs that row is at 6.79 eV.

With the PAW file's arbitrary constant, the hole changes the energy by (-1350.191) − (-1218.102) = -132.090 eV, and the lowest empty level is at 3.708 eV, with the Fermi level at 3.591. So on the scale with that constant, which isn't the photon's energy, the transitions begin at -131.972 eV. This site stands for Ga1, Ga2.

A hole in Ge5's 1s shell, on a 5×5×1 mesh. The settings with the hole are below, and then the last cycles without it and with it.

```
ENCUT = 450
LREAL = Auto
NBANDS = 218
ISMEAR = 0
SIGMA = 0.1
METAGGA = R2SCAN
ICORELEVEL = 2
CLNT = 3
CLN = 1
CLL = 0
CLZ = 1
NELECT = 353.0

       N       E                     dE             d eps       ncg     rms          rms(c)
DAV:  15    -0.121808515291E+04   -0.98190E-04   -0.98759E-04  4815   0.457E-02    0.329E-02
DAV:  16    -0.121808514221E+04    0.10704E-04   -0.15208E-05  2520   0.740E-03
   1 F= -.12180851E+04 E0= -.12180690E+04  d E =-.322073E-01
the core state eigenenergies are
  13-  1s -11020.9176  2s  -1386.3820  2p  -1214.6431  3s   -169.9026  3p   -116.2462
       3d    -27.8735

       N       E                     dE             d eps       ncg     rms          rms(c)
DAV:  12    -0.892296786506E+03    0.45842E-05   -0.12559E-03  4800   0.651E-02    0.845E-02
DAV:  13    -0.892296723575E+03    0.62931E-04   -0.12767E-04  2880   0.206E-02
   1 F= -.89229672E+03 E0= -.89228521E+03  d E =-.230270E-01
```

The transitions use 1380 bands on a 6×6×1 mesh, and are amplified 5e+06 times. These are VASP's rows round the strongest, with the energy in eV on its own scale and ε₂ along xx, yy and zz, cut of the off-diagonal columns, which aren't used:

```
  10963.752491034264      0.027080997347      0.030941479928      0.452178661192
  10963.776499716219      0.019297429593      0.020344628282      0.349973740263
  10963.800508398177      0.028897905730      0.028565215108      0.505903158845
  10963.824517080133      0.044010630992      0.043710943629      0.878632612311
  10963.848525762091      0.067000654687      0.067001898892      1.444139055614
  10963.872534444046      0.096262454190      0.096127284838      2.046262998231
  10963.896543126004      0.105067305826      0.104753163153      2.204981985200
  10963.920551807960      0.076990970833      0.076820142091      1.699797774619
  10963.944560489917      0.038016187436      0.038008546326      0.998749714011
  10963.968569171873      0.022478714484      0.022309465041      0.625798932487
  10963.992577853829      0.047444204436      0.046674929475      0.641575704046
  10964.016586535787      0.112162176922      0.110684029067      0.834910830695
  10964.040595217743      0.175134526117      0.173883506549      0.993894764480
```

In the strongest row the mean of xx, yy and zz is 0.805, so before any further broadening σ = 10963.9 eV × (0.805/5e+06) × 2072 Å³/(ħc = 1973.3 eV Å) = 0.185 Mb, as 1 Å² is 100 Mb. The table's scale differs from the bands' by a constant, and on theirs that row is at 3.99 eV.

With the PAW file's arbitrary constant, the hole changes the energy by (-892.285) − (-1218.069) = 325.784 eV, and the lowest empty level is at 3.585 eV, with the Fermi level at 3.551. So on the scale with that constant, which isn't the photon's energy, the transitions begin at 325.817 eV. This site stands for Ge5, Ge7.

A hole in Ge17's 1s shell, on a 5×5×1 mesh. The settings with the hole are below, and then the last cycles without it and with it.

```
ENCUT = 450
LREAL = Auto
NBANDS = 218
ISMEAR = 0
SIGMA = 0.1
METAGGA = R2SCAN
ICORELEVEL = 2
CLNT = 3
CLN = 1
CLL = 0
CLZ = 1
NELECT = 353.0

       N       E                     dE             d eps       ncg     rms          rms(c)
DAV:  13    -0.121808731888E+04    0.13948E-03   -0.45406E-04  4290   0.364E-02    0.192E-01
DAV:  14    -0.121808724922E+04    0.69655E-04   -0.16178E-05  2550   0.862E-03
   1 F= -.12180872E+04 E0= -.12180713E+04  d E =-.319804E-01
the core state eigenenergies are
  13-  1s -11021.1853  2s  -1386.5913  2p  -1214.8591  3s   -170.0452  3p   -116.3848
       3d    -27.9855

       N       E                     dE             d eps       ncg     rms          rms(c)
DAV:  14    -0.891693373356E+03    0.18863E-03   -0.99781E-04  5220   0.565E-02    0.405E-02
DAV:  15    -0.891693405287E+03   -0.31931E-04   -0.47776E-04  4680   0.341E-02
   1 F= -.89169341E+03 E0= -.89167686E+03  d E =-.330889E-01
```

The transitions use 1380 bands on a 6×6×1 mesh, and are amplified 5e+06 times. These are VASP's rows round the strongest, with the energy in eV on its own scale and ε₂ along xx, yy and zz, cut of the off-diagonal columns, which aren't used:

```
  10963.913101826323      0.039088808852      0.028498662637      0.117389065557
  10963.937117684045      0.037968593602      0.032392096572      0.112042426293
  10963.961133541767      0.045650213752      0.047882456082      0.083152089123
  10963.985149399488      0.112685944358      0.126322860818      0.068516002190
  10964.009165257210      0.329175886353      0.356161412896      0.079467010138
  10964.033181114932      0.689783503347      0.727043407673      0.103096346936
  10964.057196972653      0.946377643999      0.983313067220      0.127070675330
  10964.081212830375      0.856382208723      0.878120493595      0.142742598474
  10964.105228688097      0.536238098434      0.537146709389      0.140394007249
  10964.129244545818      0.264285973485      0.255130965065      0.127712267100
  10964.153260403540      0.147323154611      0.135424690930      0.132362921915
  10964.177276261262      0.131288130323      0.111526750001      0.162595350189
  10964.201292118983      0.132034260954      0.107022075361      0.201361652073
```

In the strongest row the mean of xx, yy and zz is 0.686, so before any further broadening σ = 10964.1 eV × (0.686/5e+06) × 2072 Å³/(ħc = 1973.3 eV Å) = 0.158 Mb, as 1 Å² is 100 Mb. The table's scale differs from the bands' by a constant, and on theirs that row is at 4.15 eV.

With the PAW file's arbitrary constant, the hole changes the energy by (-891.677) − (-1218.071) = 326.394 eV, and the lowest empty level is at 3.685 eV, with the Fermi level at 3.647. So on the scale with that constant, which isn't the photon's energy, the transitions begin at 326.432 eV. This site stands for Ge1, Ge2, Ge3, Ge4, Ge6, Ge8, Ge9, Ge10, Ge11, Ge12, Ge13, Ge14, Ge15, Ge16, Ge17, Ge18, Ge19, Ge20.

## Ge, a competing phase

Within 0.02 Å its space group is Fd-3m, and its cell of 2 atoms has these vectors in Å, which fix x, y and z: a₁ = (0.0000, 2.8275, 2.8275); a₂ = (2.8275, 0.0000, 2.8275); a₃ = (2.8275, 2.8275, 0.0000). Each atom's number in VASP's tables for this cell (a supercell has its own), its site and its fractional coordinates are:

```
  1 Ge1   0.50000 0.50000 0.50000
  2 Ge1   0.75000 0.75000 0.75000
```

| Site | Atoms in the cell | Neighbours (within 1.2 times either atom's nearest, as they are or scaled by covalent radii, with no atom but hydrogen between; a cation among anions lists only those) |
| --- | --- | --- |
| Ge1 | 2 | 4 Ge at 2.45 Å |

Its holes are made in a supercell of 26 atoms, in which a hole's images lie at least 8.9 Å away. The electron leaves the cell, whose charge a uniform background cancels.

With this electronic permittivity, from r²SCAN for independent particles, the images' energy is 0.089 eV.

```
  frequency dependent      REAL DIELECTRIC FUNCTION (independent particle, no local field effects) density-density
     E(ev)        X           Y           Z          XY          YZ          ZX
  --------------------------------------------------------------------------------------------------------------
    0.000000   27.819382   27.819382   27.819382    0.000000    0.000000    0.000000
```

A hole in Ge1's 1s shell, on a 3×3×3 mesh. The settings with the hole are below, and then the last cycles without it and with it.

```
ENCUT = 450
LREAL = Auto
NBANDS = 60
ISMEAR = 0
SIGMA = 0.03
METAGGA = R2SCAN
ICORELEVEL = 2
CLNT = 1
CLN = 1
CLL = 0
CLZ = 1
NELECT = 104.0

       N       E                     dE             d eps       ncg     rms          rms(c)
DAV:   4    -0.360400641183E+03   -0.22684E-04   -0.10370E-04   864   0.406E-02    0.257E-02
DAV:   5    -0.360400634051E+03    0.71317E-05   -0.14476E-05   552   0.208E-02
   1 F= -.36040063E+03 E0= -.36040063E+03  d E =-.725129E-11
the core state eigenenergies are
   1-  1s -11020.9382  2s  -1386.3581  2p  -1214.6236  3s   -169.8496  3p   -116.1908
       3d    -27.7990

       N       E                     dE             d eps       ncg     rms          rms(c)
DAV:  10    -0.379530408781E+02    0.15808E-03   -0.94900E-04   848   0.101E-01    0.351E-02
DAV:  11    -0.379530577628E+02   -0.16885E-04   -0.18150E-04   848   0.474E-02
   1 F= -.37953058E+02 E0= -.37953058E+02  d E =-.421101E-12
```

The transitions use 384 bands on a 4×4×4 mesh, and are amplified 5e+06 times. These are VASP's rows round the strongest, with the energy in eV on its own scale and ε₂ along xx, yy and zz, cut of the off-diagonal columns, which aren't used:

```
  10965.032748763750      1.748788048576      1.748788048576      1.748788048576
  10965.056742444089      1.889612074294      1.889612074294      1.889612074294
  10965.080736124430      1.878296825924      1.878296825924      1.878296825924
  10965.104729804769      1.808706979968      1.808706979968      1.808706979968
  10965.128723485110      1.817703594437      1.817703594437      1.817703594437
  10965.152717165449      1.899354863194      1.899354863194      1.899354863194
  10965.176710845790      1.951675434632      1.951675434632      1.951675434632
  10965.200704526129      1.873959237678      1.873959237678      1.873959237678
  10965.224698206470      1.586215217330      1.586215217330      1.586215217330
  10965.248691886809      1.157681238920      1.157681238920      1.157681238920
  10965.272685567148      0.820775136183      0.820775136183      0.820775136183
  10965.296679247489      0.736716310991      0.736716310991      0.736716310991
  10965.320672927828      0.886219337186      0.886219337186      0.886219337186
```

In the strongest row the mean of xx, yy and zz is 1.95, so before any further broadening σ = 10965.2 eV × (1.95/5e+06) × 588 Å³/(ħc = 1973.3 eV Å) = 0.127 Mb, as 1 Å² is 100 Mb. The table's scale differs from the bands' by a constant, and on theirs that row is at 5.27 eV.

With the PAW file's arbitrary constant, the hole changes the energy by (-37.953) − (-360.401) = 322.448 eV, and the lowest empty level is at 3.760 eV. So on the scale with that constant, which isn't the photon's energy, the transitions begin at 326.207 eV. This site stands for Ge1.

## Ga, a competing phase

Within 0.02 Å its space group is Cmce, and its cell of 4 atoms has these vectors in Å, which fix x, y and z: a₁ = (2.2186, -3.7771, 0.0000); a₂ = (2.2186, 3.7771, 0.0000); a₃ = (0.0000, 0.0000, 4.5170). Each atom's number in VASP's tables for this cell (a supercell has its own), its site and its fractional coordinates are:

```
  1 Ga1   0.15553 0.84447 0.41328
  2 Ga1   0.34447 0.65553 0.91328
  3 Ga1   0.84447 0.15553 0.58672
  4 Ga1   0.65553 0.34447 0.08672
```

| Site | Atoms in the cell | Neighbours (within 1.2 times either atom's nearest, as they are or scaled by covalent radii, with no atom but hydrogen between; a cation among anions lists only those) |
| --- | --- | --- |
| Ga1 | 4 | 7 Ga at 2.48–2.75 Å |

Its holes are made in a supercell of 32 atoms, in which a hole's images lie at least 8.9 Å away. It has no gap, so the electron stays in the cell, at the Fermi level.

A hole in Ga1's 1s shell, on a 5×5×4 mesh. The settings with the hole are below, and then the last cycles without it and with it.

```
ENCUT = 450
LREAL = Auto
NBANDS = 68
ISMEAR = 0
SIGMA = 0.1
NELECT = 107.0
METAGGA = R2SCAN
ICORELEVEL = 2
CLNT = 1
CLN = 1
CLL = 0
CLZ = 1

       N       E                     dE             d eps       ncg     rms          rms(c)
DAV:   4    -0.366163043285E+03   -0.22400E-03   -0.10323E-03  9290   0.132E-01    0.313E-02
DAV:   5    -0.366163032043E+03    0.11242E-04   -0.64417E-05  5780   0.331E-02
   1 F= -.36616303E+03 E0= -.36614885E+03  d E =-.283659E-01
the core state eigenenergies are
   1-  1s -10288.8995  2s  -1277.4461  2p  -1115.2450  3s   -150.4425  3p   -100.3837

       N       E                     dE             d eps       ncg     rms          rms(c)
DAV:  12    -0.498629199617E+03    0.98834E-04   -0.11935E-03  9710   0.150E-01    0.379E-02
DAV:  13    -0.498629194675E+03    0.49420E-05   -0.21264E-04  8130   0.462E-02
   1 F= -.49862919E+03 E0= -.49861557E+03  d E =-.272509E-01
```

The transitions use 420 bands on a 5×5×5 mesh, and are amplified 4e+06 times. These are VASP's rows round the strongest, with the energy in eV on its own scale and ε₂ along xx, yy and zz, cut of the off-diagonal columns, which aren't used:

```
  10235.008728610232      0.444091308932      0.548181074735      0.517885591741
  10235.033135486818      0.420130832516      0.448201237063      0.468875917806
  10235.057542363404      0.407008233852      0.362787125597      0.406813010070
  10235.081949239990      0.432686966035      0.378026202164      0.412523452864
  10235.106356116577      0.516406352032      0.471267837015      0.502206832992
  10235.130762993163      0.634316794957      0.560130896138      0.628228280063
  10235.155169869749      0.704666495974      0.598852094584      0.707089041812
  10235.179576746335      0.683167143131      0.598512593408      0.691390381771
  10235.203983622921      0.611745822673      0.586684086062      0.625778714305
  10235.228390499509      0.562136747645      0.577760113988      0.583462913760
  10235.252797376095      0.577315003059      0.566330515419      0.582811595064
  10235.277204252681      0.618914940258      0.537686100312      0.583437510312
  10235.301611129267      0.618088623320      0.493090457903      0.555239153910
```

In the strongest row the mean of xx, yy and zz is 0.67, so before any further broadening σ = 10235.2 eV × (0.67/4e+06) × 606 Å³/(ħc = 1973.3 eV Å) = 0.0526 Mb, as 1 Å² is 100 Mb. The table's scale differs from the bands' by a constant, and on theirs that row is at 6.33 eV.

With the PAW file's arbitrary constant, the hole changes the energy by (-498.616) − (-366.149) = -132.467 eV, and the lowest empty level is at 2.620 eV, with the Fermi level at 2.603. So on the scale with that constant, which isn't the photon's energy, the transitions begin at -132.450 eV. This site stands for Ga1.

## Mg2Ge, a competing phase

Within 0.02 Å its space group is Fm-3m, and its cell of 3 atoms has these vectors in Å, which fix x, y and z: a₁ = (0.0000, 3.1699, 3.1699); a₂ = (3.1699, 0.0000, 3.1699); a₃ = (3.1699, 3.1699, 0.0000). Each atom's number in VASP's tables for this cell (a supercell has its own), its site and its fractional coordinates are:

```
  1 Mg1   0.75000 0.75000 0.75000
  2 Mg1   0.25000 0.25000 0.25000
  3 Ge1   0.00000 0.00000 0.00000
```

| Site | Atoms in the cell | Neighbours (within 1.2 times either atom's nearest, as they are or scaled by covalent radii, with no atom but hydrogen between; a cation among anions lists only those) |
| --- | --- | --- |
| Mg1 | 2 | 4 Ge at 2.75 Å; 6 Mg at 3.17 Å |
| Ge1 | 1 | 8 Mg at 2.75 Å |

Its holes are made in a supercell of 24 atoms, in which a hole's images lie at least 9.0 Å away. The electron leaves the cell, whose charge a uniform background cancels.

With this electronic permittivity, from r²SCAN for independent particles, the images' energy is 0.186 eV.

```
  frequency dependent      REAL DIELECTRIC FUNCTION (independent particle, no local field effects) density-density
     E(ev)        X           Y           Z          XY          YZ          ZX
  --------------------------------------------------------------------------------------------------------------
    0.000000   13.979213   13.979213   13.979213   -0.000000   -0.000000   -0.000000
```

A hole in Mg1's 1s shell, on a 3×3×3 mesh. The hole pulls an empty level down to the valence top or below it, and the gap, which is negative if an empty level of one spin lies under a filled one of the other, goes from 0.41 to 0.28 eV. Electrons flow into that level, and the charge may spread. The settings with the hole are below, and then the last cycles without it and with it.

```
ENCUT = 450
LREAL = Auto
NBANDS = 44
ISMEAR = 0
SIGMA = 0.03
NELECT = 72.0
METAGGA = R2SCAN
ICORELEVEL = 2
CLNT = 1
CLN = 1
CLL = 0
CLZ = 1

       N       E                     dE             d eps       ncg     rms          rms(c)
DAV:   7    -0.199582261258E+03    0.46480E-04   -0.19152E-04   420   0.567E-02    0.224E-02
DAV:   8    -0.199582268249E+03   -0.69908E-05   -0.74146E-05   304   0.296E-02
   1 F= -.19958227E+03 E0= -.19958227E+03  d E =-.232368E-18
the core state eigenenergies are
   1-  1s  -1274.2928

       N       E                     dE             d eps       ncg     rms          rms(c)
DAV:  10    -0.532927953720E+03    0.46351E-05   -0.64479E-04   444   0.967E-02    0.697E-02
DAV:  11    -0.532927945308E+03    0.84116E-05   -0.56249E-05   352   0.492E-02
   1 F= -.53292795E+03 E0= -.53292709E+03  d E =-.171403E-02
```

The transitions use 336 bands on a 4×4×4 mesh, and are amplified 60000 times. These are VASP's rows round the strongest, with the energy in eV on its own scale and ε₂ along xx, yy and zz, cut of the off-diagonal columns, which aren't used:

```
   1279.108364976291      0.371848484055      0.371848484055      0.371848484055
   1279.140652233232      0.448956677089      0.448956677089      0.448956677089
   1279.172939490172      0.497417458099      0.497417458099      0.497417458099
   1279.205226747113      0.399754436383      0.399754436383      0.399754436383
   1279.237514004053      0.461122209178      0.461122209178      0.461122209178
   1279.269801260994      1.032591282385      1.032591282385      1.032591282385
   1279.302088517935      1.512068270961      1.512068270961      1.512068270961
   1279.334375774875      1.171886000861      1.171886000861      1.171886000861
   1279.366663031816      0.646184346997      0.646184346997      0.646184346997
   1279.398950288756      0.380266274432      0.380266274432      0.380266274432
   1279.431237545697      0.221648311800      0.221648311800      0.221648311800
   1279.463524802637      0.299816869116      0.299816869116      0.299816869116
   1279.495812059578      0.678153991238      0.678153991238      0.678153991238
```

In the strongest row the mean of xx, yy and zz is 1.51, so before any further broadening σ = 1279.3 eV × (1.51/60000) × 510 Å³/(ħc = 1973.3 eV Å) = 0.833 Mb, as 1 Å² is 100 Mb. The table's scale differs from the bands' by a constant, and on theirs that row is at 6.66 eV.

With the PAW file's arbitrary constant, the hole changes the energy by (-532.927) − (-199.582) = -333.345 eV, and the lowest empty level is at 3.350 eV. So on the scale with that constant, which isn't the photon's energy, the transitions begin at -329.995 eV. This site stands for Mg1.

A hole in Ge1's 1s shell, on a 3×3×3 mesh. The settings with the hole are below, and then the last cycles without it and with it.

```
ENCUT = 450
LREAL = Auto
NBANDS = 40
ISMEAR = 0
SIGMA = 0.03
METAGGA = R2SCAN
ICORELEVEL = 2
CLNT = 2
CLN = 1
CLL = 0
CLZ = 1
NELECT = 64.0

       N       E                     dE             d eps       ncg     rms          rms(c)
DAV:   5    -0.185440874853E+03    0.41458E-04   -0.35555E-04   360   0.101E-01    0.480E-02
DAV:   6    -0.185440885574E+03   -0.10721E-04   -0.24558E-05   240   0.239E-02
   1 F= -.18544089E+03 E0= -.18544089E+03  d E =-.244139E-12
the core state eigenenergies are
  17-  1s -11020.1569  2s  -1385.6226  2p  -1213.8856  3s   -169.0642  3p   -115.4042
       3d    -27.0275

       N       E                     dE             d eps       ncg     rms          rms(c)
DAV:  11     0.136429024984E+03    0.53805E-05   -0.98462E-04   368   0.827E-02    0.126E-02
DAV:  12     0.136429017002E+03   -0.79825E-05   -0.62643E-05   328   0.316E-02
   1 F= 0.13642902E+03 E0= 0.13642902E+03  d E =-.151508E-04
```

The transitions use 336 bands on a 4×4×4 mesh, and are amplified 5e+06 times. These are VASP's rows round the strongest, with the energy in eV on its own scale and ε₂ along xx, yy and zz, cut of the off-diagonal columns, which aren't used:

```
  10971.106844678099      0.433823259476      0.433823259476      0.433823259476
  10971.130856651078      0.696222643465      0.696222643465      0.696222643465
  10971.154868624057      1.040616676971      1.040616676971      1.040616676971
  10971.178880597035      1.902060003812      1.902060003812      1.902060003812
  10971.202892570016      3.520315236953      3.520315236953      3.520315236953
  10971.226904542995      4.961476894041      4.961476894041      4.961476894041
  10971.250916515974      4.979459684696      4.979459684696      4.979459684696
  10971.274928488954      3.778254191391      3.778254191391      3.778254191391
  10971.298940461933      2.458152383149      2.458152383149      2.458152383149
  10971.322952434912      1.544415157946      1.544415157946      1.544415157946
  10971.346964407892      1.037172072381      1.037172072381      1.037172072381
  10971.370976380871      0.780094097622      0.780094097622      0.780094097622
  10971.394988353850      0.560704568244      0.560704568244      0.560704568244
```

In the strongest row the mean of xx, yy and zz is 4.98, so before any further broadening σ = 10971.3 eV × (4.98/5e+06) × 510 Å³/(ħc = 1973.3 eV Å) = 0.282 Mb, as 1 Å² is 100 Mb. The table's scale differs from the bands' by a constant, and on theirs that row is at 11.35 eV.

With the PAW file's arbitrary constant, the hole changes the energy by (136.429) − (-185.441) = 321.870 eV, and the lowest empty level is at 3.220 eV. So on the scale with that constant, which isn't the photon's energy, the transitions begin at 325.090 eV. This site stands for Ge1.

## The spectra

Each is the mean over directions and sites, broadened by a Gaussian of 0.7 eV and a Lorentzian of 0.4 eV. Energies are counted from where the reference's curve first reaches half its greatest height. Two crystals' maxima need not be the same features. So the reference's whole curve is moved, in steps of 0.01 eV up to 4 either way, and scaled, until it fits the other best by least squares, leaving out the last 4 eV. The misfit is the root mean square of what is left, as a share of the curve's own, and the shift is given only where that is under 15%. Transitions are kept up to 20 eV above the lowest empty level, or until bands run out, so an edge with weak low states ends soon after its main peak. A charged cell's images would raise a tightly bound final state by their energy and lower a free one by as much, so they aren't corrected for. The error bar is the largest of the difference between two crystals' image energies, the fit's own uncertainty, taken as half the range of shifts whose misfit is within a tenth of the best, and the spectra's step of 0.05 eV. In F1-1 these sites' edges stand in for their element's other sites: Ga1 (of 2 sites); Ge5 and Ge17 (of 20 sites). A hole on Mg closes or all but closes the gap in Mg2Ge, so its charge may spread there.

### Mg

The curves' zero, the half height of Mg2Ge's, lies at -328.82 eV on the scale with the file's constant. The cross-sections are in Mb per atom.

| Energy (eV) | MgGa2Ge20 (F1) | Mg2Ge |
| --- | --- | --- |
| -4.15 | 0.00158 | 0.00165 |
| -3.90 | 0.00186 | 0.002 |
| -3.65 | 0.0022 | 0.00246 |
| -3.40 | 0.00262 | 0.00294 |
| -3.15 | 0.00307 | 0.00347 |
| -2.90 | 0.00361 | 0.00415 |
| -2.65 | 0.00426 | 0.00502 |
| -2.40 | 0.00508 | 0.00628 |
| -2.15 | 0.00619 | 0.00834 |
| -1.90 | 0.00773 | 0.0119 |
| -1.65 | 0.0101 | 0.0185 |
| -1.40 | 0.0143 | 0.0298 |
| -1.15 | 0.0214 | 0.0468 |
| -0.90 | 0.033 | 0.0689 |
| -0.65 | 0.0518 | 0.0924 |
| -0.40 | 0.0827 | 0.113 |
| -0.15 | 0.132 | 0.133 |
| +0.10 | 0.194 | 0.161 |
| +0.35 | 0.247 | 0.19 |
| +0.60 | 0.27 | 0.206 |
| +0.85 | 0.271 | 0.213 |
| +1.10 | 0.269 | 0.226 |
| +1.35 | 0.264 | 0.249 |
| +1.60 | 0.252 | 0.27 |
| +1.85 | 0.236 | 0.279 |
| +2.10 | 0.225 | 0.272 |
| +2.35 | 0.217 | 0.242 |
| +2.60 | 0.202 | 0.201 |
| +2.85 | 0.182 | 0.166 |
| +3.10 | 0.164 | 0.146 |
| +3.35 | 0.154 | 0.139 |
| +3.60 | 0.151 | 0.14 |
| +3.85 | 0.15 | 0.142 |
| +4.10 | 0.149 | 0.147 |
| +4.35 | 0.152 | 0.163 |
| +4.60 | 0.159 | 0.176 |
| +4.85 | 0.171 | 0.17 |
| +5.10 | 0.186 | 0.16 |
| +5.35 | 0.201 | 0.158 |
| +5.60 | 0.214 | 0.163 |
| +5.85 | 0.223 | 0.164 |
| +6.10 | 0.227 | 0.162 |
| +6.35 | 0.225 | 0.166 |
| +6.60 | 0.223 | 0.185 |
| +6.85 | 0.222 | 0.203 |
| +7.10 | 0.219 | 0.203 |
| +7.35 | 0.213 | 0.189 |
| +7.60 | 0.209 | 0.177 |
| +7.85 | 0.21 | 0.17 |
| +8.10 | 0.211 | 0.169 |
| +8.35 | 0.212 | 0.181 |
| +8.60 | 0.214 | 0.21 |
| +8.85 | 0.22 | 0.247 |
| +9.10 | 0.225 | 0.275 |
| +9.35 | 0.223 | 0.285 |
| +9.60 | 0.209 | 0.288 |
| +9.85 | 0.191 | 0.294 |
| +10.10 | 0.179 | 0.288 |
| +10.35 | 0.174 | 0.258 |
| +10.60 | 0.172 | 0.223 |
| +10.85 | 0.17 | 0.209 |
| +11.10 | 0.173 | 0.214 |
| +11.35 | 0.184 | 0.225 |
| +11.60 | 0.201 | 0.227 |
| +11.85 | 0.211 | 0.214 |
| +12.10 | 0.207 | 0.201 |
| +12.35 | 0.193 | 0.199 |
| +12.60 | 0.177 | 0.202 |
| +12.85 | 0.167 | 0.198 |
| +13.10 | 0.166 | 0.183 |
| +13.35 | 0.172 | 0.164 |
| +13.60 | 0.181 | 0.156 |
| +13.85 | 0.187 | 0.16 |
| +14.10 | 0.183 | 0.169 |
| +14.35 | 0.166 | 0.175 |
| +14.60 | 0.148 | 0.17 |
| +14.85 | 0.135 | 0.152 |
| +15.10 | 0.128 | 0.132 |
| +15.35 | 0.125 | 0.123 |
| +15.60 | 0.126 | 0.127 |
| +15.85 | 0.128 | 0.14 |
| +16.10 | 0.129 | 0.156 |
| +16.35 | 0.128 | 0.166 |
| +16.60 | 0.129 | 0.17 |
| +16.85 | 0.13 | 0.171 |
| +17.10 | 0.129 | 0.167 |
| +17.35 | 0.126 | 0.157 |
| +17.60 | 0.124 | 0.143 |
| +17.85 | 0.125 |  |
| +18.10 | 0.129 |  |

### Ga

The curves' zero, the half height of Ga's, lies at -132.15 eV on the scale with the file's constant. The cross-sections are in Mb per atom.

| Energy (eV) | MgGa2Ge20 (F1) | Ga |
| --- | --- | --- |
| -3.30 | 0.000277 | 0.000349 |
| -3.05 | 0.000333 | 0.000416 |
| -2.80 | 0.000401 | 0.000496 |
| -2.55 | 0.000481 | 0.000596 |
| -2.30 | 0.000577 | 0.000724 |
| -2.05 | 0.000696 | 0.000892 |
| -1.80 | 0.000842 | 0.00112 |
| -1.55 | 0.00104 | 0.00146 |
| -1.30 | 0.00132 | 0.00207 |
| -1.05 | 0.00177 | 0.00326 |
| -0.80 | 0.00259 | 0.00556 |
| -0.55 | 0.00423 | 0.00922 |
| -0.30 | 0.00711 | 0.0139 |
| -0.05 | 0.0112 | 0.0192 |
| +0.20 | 0.0161 | 0.0247 |
| +0.45 | 0.0218 | 0.0294 |
| +0.70 | 0.0276 | 0.032 |
| +0.95 | 0.0316 | 0.0324 |
| +1.20 | 0.0328 | 0.0319 |
| +1.45 | 0.0333 | 0.0317 |
| +1.70 | 0.0352 | 0.0327 |
| +1.95 | 0.0381 | 0.0345 |
| +2.20 | 0.0406 | 0.0362 |
| +2.45 | 0.0421 | 0.0372 |
| +2.70 | 0.043 | 0.0376 |
| +2.95 | 0.0441 | 0.0378 |
| +3.20 | 0.0447 | 0.0385 |
| +3.45 | 0.0443 | 0.0397 |
| +3.70 | 0.0431 | 0.0403 |
| +3.95 | 0.0418 | 0.0399 |
| +4.20 | 0.0408 | 0.0394 |
| +4.45 | 0.0399 | 0.0398 |
| +4.70 | 0.0387 | 0.0401 |
| +4.95 | 0.0377 | 0.0397 |
| +5.20 | 0.0378 | 0.0387 |
| +5.45 | 0.0392 | 0.038 |
| +5.70 | 0.041 | 0.0376 |
| +5.95 | 0.0415 | 0.0372 |
| +6.20 | 0.0404 | 0.0367 |
| +6.45 | 0.039 | 0.0366 |
| +6.70 | 0.0384 | 0.0366 |
| +6.95 | 0.0381 | 0.0367 |
| +7.20 | 0.0374 | 0.0373 |
| +7.45 | 0.0369 | 0.0381 |
| +7.70 | 0.0363 | 0.0383 |
| +7.95 | 0.0353 | 0.0376 |
| +8.20 | 0.0344 | 0.0371 |
| +8.45 | 0.034 | 0.0376 |
| +8.70 | 0.0338 | 0.0386 |
| +8.95 | 0.0332 | 0.0387 |
| +9.20 | 0.0325 | 0.0383 |
| +9.45 | 0.0323 | 0.0384 |
| +9.70 | 0.0324 | 0.0389 |
| +9.95 | 0.0324 | 0.0388 |
| +10.20 | 0.0323 | 0.0377 |
| +10.45 | 0.0322 | 0.0362 |
| +10.70 | 0.0324 | 0.0348 |
| +10.95 | 0.0333 | 0.0336 |
| +11.20 | 0.0346 | 0.0325 |
| +11.45 | 0.0361 | 0.032 |
| +11.70 | 0.0374 | 0.0323 |
| +11.95 | 0.0383 | 0.0327 |
| +12.20 | 0.0391 | 0.0323 |
| +12.45 | 0.0392 | 0.0317 |
| +12.70 | 0.0383 | 0.0313 |
| +12.95 | 0.0367 | 0.0309 |
| +13.20 | 0.035 | 0.0299 |
| +13.45 | 0.0331 | 0.0288 |
| +13.70 | 0.0311 | 0.0287 |
| +13.95 | 0.0293 | 0.0294 |
| +14.20 | 0.0282 | 0.0299 |
| +14.45 | 0.0281 | 0.0298 |
| +14.70 | 0.0284 | 0.0296 |
| +14.95 | 0.0282 | 0.0296 |
| +15.20 | 0.0276 | 0.0292 |
| +15.45 | 0.0272 | 0.0283 |
| +15.70 | 0.0266 | 0.0275 |
| +15.95 | 0.0255 | 0.0265 |
| +16.20 | 0.0246 | 0.025 |
| +16.45 | 0.0243 | 0.0236 |
| +16.70 | 0.0241 | 0.0225 |
| +16.95 | 0.0239 | 0.0218 |
| +17.20 | 0.0241 | 0.0215 |
| +17.45 | 0.0244 | 0.0216 |
| +17.70 | 0.0244 | 0.0223 |
| +17.95 | 0.024 | 0.0233 |
| +18.20 | 0.0236 | 0.0242 |
| +18.45 | 0.0234 | 0.0249 |
| +18.70 | 0.0232 |  |
| +18.95 | 0.023 |  |

### Ge

The curves' zero, the half height of Ge's, lies at 326.94 eV on the scale with the file's constant. The cross-sections are in Mb per atom.

| Energy (eV) | MgGa2Ge20 (F1) | Ge | Mg2Ge |
| --- | --- | --- | --- |
| -4.85 | 0.000218 | 0.000215 | 0.000152 |
| -4.60 | 0.00027 | 0.000265 | 0.000187 |
| -4.35 | 0.000332 | 0.000316 | 0.000233 |
| -4.10 | 0.000403 | 0.000383 | 0.000296 |
| -3.85 | 0.000482 | 0.00046 | 0.000367 |
| -3.60 | 0.000577 | 0.000552 | 0.000444 |
| -3.35 | 0.000695 | 0.000667 | 0.000563 |
| -3.10 | 0.00083 | 0.000803 | 0.000749 |
| -2.85 | 0.000995 | 0.000972 | 0.00113 |
| -2.60 | 0.0012 | 0.00122 | 0.00184 |
| -2.35 | 0.00148 | 0.00163 | 0.00276 |
| -2.10 | 0.00188 | 0.00242 | 0.00334 |
| -1.85 | 0.00252 | 0.00373 | 0.0034 |
| -1.60 | 0.00366 | 0.00521 | 0.00362 |
| -1.35 | 0.00577 | 0.00611 | 0.00469 |
| -1.10 | 0.00962 | 0.00641 | 0.00703 |
| -0.85 | 0.0158 | 0.00724 | 0.0111 |
| -0.60 | 0.0242 | 0.0102 | 0.017 |
| -0.35 | 0.033 | 0.0171 | 0.0228 |
| -0.10 | 0.0402 | 0.029 | 0.0256 |
| +0.15 | 0.0449 | 0.045 | 0.0248 |
| +0.40 | 0.0477 | 0.0603 | 0.0235 |
| +0.65 | 0.0498 | 0.0685 | 0.0247 |
| +0.90 | 0.0517 | 0.0668 | 0.0282 |
| +1.15 | 0.0542 | 0.06 | 0.0328 |
| +1.40 | 0.0568 | 0.055 | 0.0379 |
| +1.65 | 0.0582 | 0.0545 | 0.0411 |
| +1.90 | 0.059 | 0.0564 | 0.0403 |
| +2.15 | 0.0597 | 0.0581 | 0.0367 |
| +2.40 | 0.0594 | 0.0578 | 0.034 |
| +2.65 | 0.0569 | 0.0547 | 0.035 |
| +2.90 | 0.0527 | 0.0502 | 0.0417 |
| +3.15 | 0.0482 | 0.0472 | 0.0533 |
| +3.40 | 0.0448 | 0.0463 | 0.0632 |
| +3.65 | 0.0427 | 0.0462 | 0.063 |
| +3.90 | 0.0415 | 0.0458 | 0.052 |
| +4.15 | 0.0408 | 0.0446 | 0.0393 |
| +4.40 | 0.0407 | 0.0426 | 0.0327 |
| +4.65 | 0.0404 | 0.0401 | 0.0324 |
| +4.90 | 0.0391 | 0.0378 | 0.0342 |
| +5.15 | 0.0371 | 0.0361 | 0.0352 |
| +5.40 | 0.0354 | 0.0356 | 0.0368 |
| +5.65 | 0.0346 | 0.0357 | 0.041 |
| +5.90 | 0.0348 | 0.0356 | 0.0469 |
| +6.15 | 0.0359 | 0.0349 | 0.0502 |
| +6.40 | 0.0376 | 0.0338 | 0.0457 |
| +6.65 | 0.0385 | 0.0326 | 0.0353 |
| +6.90 | 0.0378 | 0.0319 | 0.026 |
| +7.15 | 0.0359 | 0.0323 | 0.0205 |
| +7.40 | 0.0339 | 0.0334 | 0.0181 |
| +7.65 | 0.0329 | 0.0349 | 0.0178 |
| +7.90 | 0.0335 | 0.0357 | 0.0199 |
| +8.15 | 0.0346 | 0.0352 | 0.026 |
| +8.40 | 0.0353 | 0.0339 | 0.0349 |
| +8.65 | 0.0351 | 0.0331 | 0.0409 |
| +8.90 | 0.0342 | 0.0332 | 0.0407 |
| +9.15 | 0.0332 | 0.0338 | 0.0371 |
| +9.40 | 0.0324 | 0.0345 | 0.0326 |
| +9.65 | 0.0318 | 0.0349 | 0.0276 |
| +9.90 | 0.0313 | 0.0351 | 0.0235 |
| +10.15 | 0.0316 | 0.0352 | 0.0222 |
| +10.40 | 0.0329 | 0.0352 | 0.024 |
| +10.65 | 0.0345 | 0.0347 | 0.027 |
| +10.90 | 0.0355 | 0.0341 | 0.0292 |
| +11.15 | 0.0354 | 0.0344 | 0.0302 |
| +11.40 | 0.0341 | 0.0354 | 0.0311 |
| +11.65 | 0.0323 | 0.0358 | 0.0332 |
| +11.90 | 0.0308 | 0.035 | 0.0367 |
| +12.15 | 0.0295 | 0.0331 | 0.0415 |
| +12.40 | 0.0282 | 0.0308 | 0.0448 |
| +12.65 | 0.0267 | 0.0287 | 0.0424 |
| +12.90 | 0.0253 | 0.0267 | 0.0359 |
| +13.15 | 0.0238 | 0.0248 | 0.0316 |
| +13.40 | 0.022 | 0.0229 | 0.0318 |
| +13.65 | 0.0204 | 0.021 | 0.0357 |
| +13.90 | 0.0192 | 0.0193 | 0.0414 |
| +14.15 | 0.0186 | 0.0181 | 0.0455 |
| +14.40 | 0.0187 | 0.0179 | 0.0469 |
| +14.65 | 0.0192 | 0.0184 | 0.0457 |
| +14.90 | 0.0193 | 0.0193 | 0.0411 |
| +15.15 | 0.0189 | 0.0201 | 0.0344 |
| +15.40 | 0.0186 | 0.0204 | 0.0286 |
| +15.65 | 0.0191 | 0.0205 | 0.0256 |
| +15.90 | 0.0201 | 0.0206 | 0.0251 |
| +16.15 | 0.0215 | 0.021 | 0.0261 |
| +16.40 | 0.0233 | 0.0216 | 0.0275 |
| +16.65 | 0.0254 | 0.0223 | 0.0278 |
| +16.90 | 0.0271 | 0.0231 | 0.0259 |
| +17.15 | 0.0279 | 0.0236 |  |
| +17.40 | 0.0277 | 0.0239 |  |
| +17.65 | 0.027 | 0.0242 |  |
| +17.90 |  | 0.0248 |  |
| +18.15 |  | 0.0255 |  |

| Element | Phase | Fitted shift (eV) | The fit's uncertainty (eV) | Difference of image energies (eV) |
| --- | --- | --- | --- | --- |
| Ga | MgGa2Ge20 (F1) | +0.33 | 0.29 | none |
| Ge | MgGa2Ge20 (F1) | -0.19 | 0.21 | 0.09 |

| Element | Phase | Reference | Up to five most prominent maxima, in eV (height in Mb) | Misfit to the reference (%) | Shift that aligns them (eV) |
| --- | --- | --- | --- | --- | --- |
| Mg | MgGa2Ge20 (F1) | Mg2Ge | +0.8 (0.272), +6.1 (0.227), +9.1 (0.226), +11.9 (0.212), +13.9 (0.188) | 19.9 | shapes differ |
| Mg | Mg2Ge | Mg2Ge | +1.9 (0.279), +6.9 (0.205), +9.9 (0.294), +11.5 (0.228), +16.7 (0.171) | the reference |  |
| Ga | MgGa2Ge20 (F1) | Ga | +3.2 (0.0447), +5.9 (0.0415), +12.3 (0.0392) | 11.1 | +0.33 ± 0.29 |
| Ga | Ga | Ga | +3.7 (0.0403), +7.6 (0.0384), +9.8 (0.039), +14.2 (0.0299) | the reference |  |
| Ge | MgGa2Ge20 (F1) | Ge | +2.2 (0.0598), +6.6 (0.0385), +8.4 (0.0354), +11.0 (0.0356) | 12.5 | -0.19 ± 0.21 |
| Ge | Ge | Ge | +0.7 (0.0689), +2.2 (0.0583), +7.9 (0.0357), +11.6 (0.0358) | the reference |  |
| Ge | Mg2Ge | Ge | +3.5 (0.0647), +6.1 (0.0502), +8.8 (0.0415), +12.4 (0.0448), +14.4 (0.0469) | 29.8 | shapes differ |

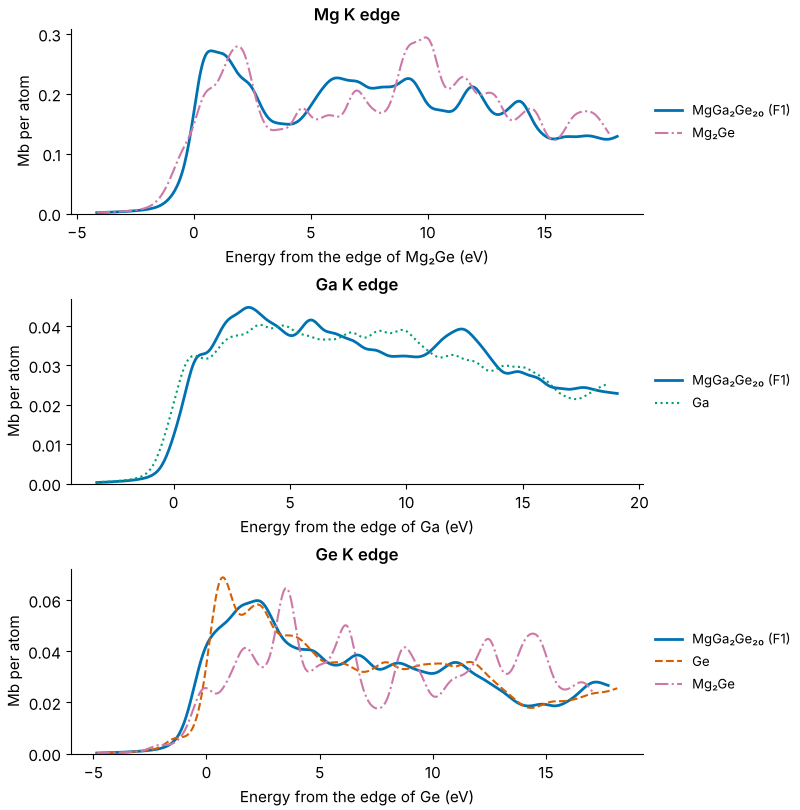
The K edges of a powder of MgGa2Ge20 (F1) and of its competing phases, with a whole core hole, in r²SCAN. Lines are broadened by a Gaussian of 0.7 eV and a Lorentzian of 0.4 eV. The hole's lifetime isn't included, and would blur a heavy element's edge much more.

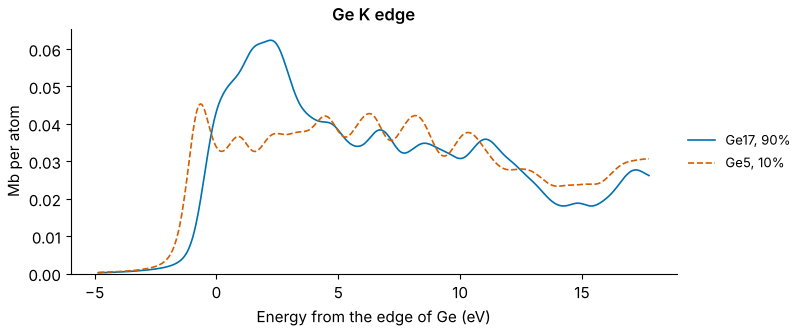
The K edges of single sites of MgGa2Ge20 (F1-1), each with the share of the element's atoms that it stands for.

## Wall times

Each is the whole time from the start to the converged result. Like runs can differ several times over from one machine to another.

```
VASP, r²SCAN, ground state, a hole in Mg1's 1s and its K edge, MgGa2Ge20 (F1-1), 92 atoms, 450 eV, 5×5×1 k-points, then 1380 bands on 6×6×1: 382.8 min on 60 virtual CPU cores (Intel(R) Xeon(R) Processor)
VASP, r²SCAN, ground state, a hole in Ga1's 1s and its K edge, MgGa2Ge20 (F1-1), 92 atoms, 450 eV, 5×5×1 k-points, then 1380 bands on 6×6×1: 22.7 min on 60 virtual CPU cores (AMD EPYC)
VASP, r²SCAN, ground state, a hole in Ge5's 1s and its K edge, MgGa2Ge20 (F1-1), 92 atoms, 450 eV, 5×5×1 k-points, then 1380 bands on 6×6×1: 52.4 min on 60 virtual CPU cores (Intel(R) Xeon(R) Processor)
VASP, r²SCAN, ground state, a hole in Ge17's 1s and its K edge, MgGa2Ge20 (F1-1), 92 atoms, 450 eV, 5×5×1 k-points, then 1380 bands on 6×6×1: 22.3 min on 60 virtual CPU cores (AMD EPYC)
VASP, r²SCAN, ground state, a hole in Ge1's 1s and its K edge, Ge, 26 atoms, 450 eV, 3×3×3 k-points, then 384 bands on 4×4×4: 6.1 min on 16 virtual CPU cores (AMD EPYC)
VASP, r²SCAN, ground state, a hole in Ga1's 1s and its K edge, Ga, 32 atoms, 450 eV, 5×5×4 k-points, then 420 bands on 5×5×5: 7.0 min on 60 virtual CPU cores (AMD EPYC)
VASP, r²SCAN, ground state, a hole in Mg1's 1s and its K edge, Mg2Ge, 24 atoms, 450 eV, 3×3×3 k-points, then 336 bands on 4×4×4: 2.8 min on 16 virtual CPU cores (Intel(R) Xeon(R) Processor)
VASP, r²SCAN, ground state, a hole in Ge1's 1s and its K edge, Mg2Ge, 24 atoms, 450 eV, 3×3×3 k-points, then 336 bands on 4×4×4: 1.7 min on 16 virtual CPU cores (AMD EPYC)
```
